# The vibrations of ErCrInO5

The nominal charges in ErCrInO5 are Er +3, Cr +6, In +1 and O -2. These are the harmonic vibrations of its low states, in a learned interatomic potential.

## S1, at 0.0 meV/atom

Harmonic phonons, in a supercell of 64 atoms: the mean frequency is 10.88 THz and the highest 23.03 THz.
At the few wave vectors tested for instability, no mode lies below 0.3i THz.
The zero-point energy is 67.5 meV/atom. The vibrational free energy is 40.0 meV/atom at 300 K and -167.5 at 900 K, with entropies of 2.34 and 5.27 k per atom.

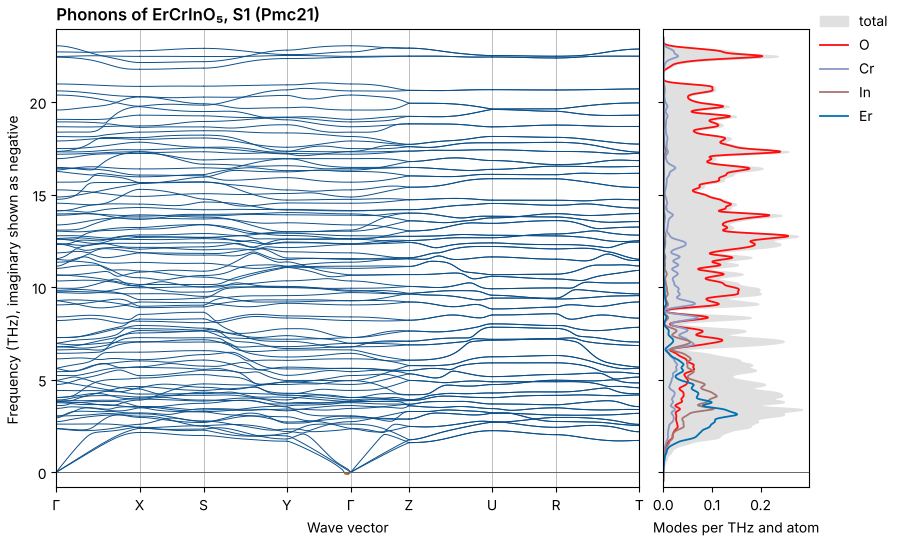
The phonon dispersion of S1, the lowest state, and its density of states by element, from finite displacements in a supercell of 512 atoms in the learned potential, with no splitting of longitudinal and transverse optical modes at Γ. A branch dips to 0.10i THz, but only where it is interpolated: at the wave vectors that the supercell holds, none is imaginary. The top tenth of the frequency range, which ends near 23.0 THz, is 87% O by kinetic energy, and the lowest 15% of the modes are 51% Er and 26% In.

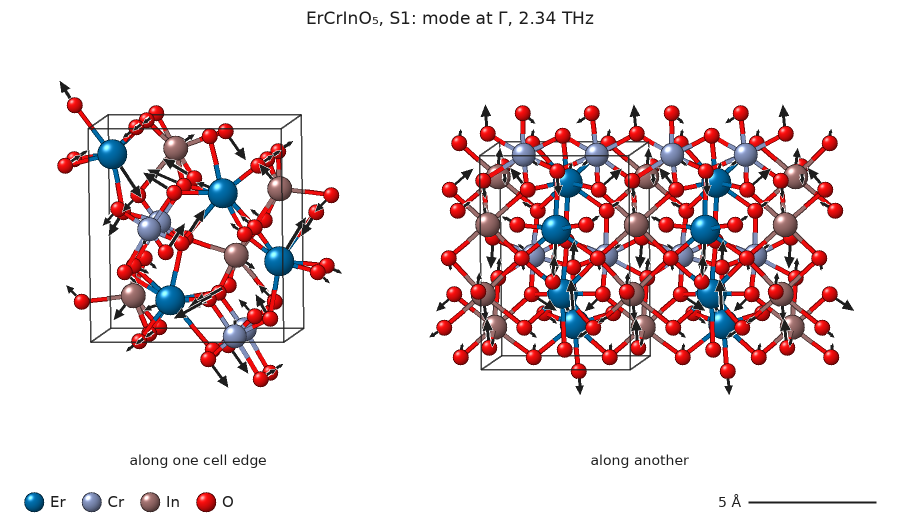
The lowest optical mode at Γ, in S1: 2.34 THz (78 cm⁻¹). By kinetic energy it is 66% Er, 17% O and 16% In. The arrows give the atoms' displacements, much enlarged and seen along two edges of the cell. Those under 15% of the largest are left out.

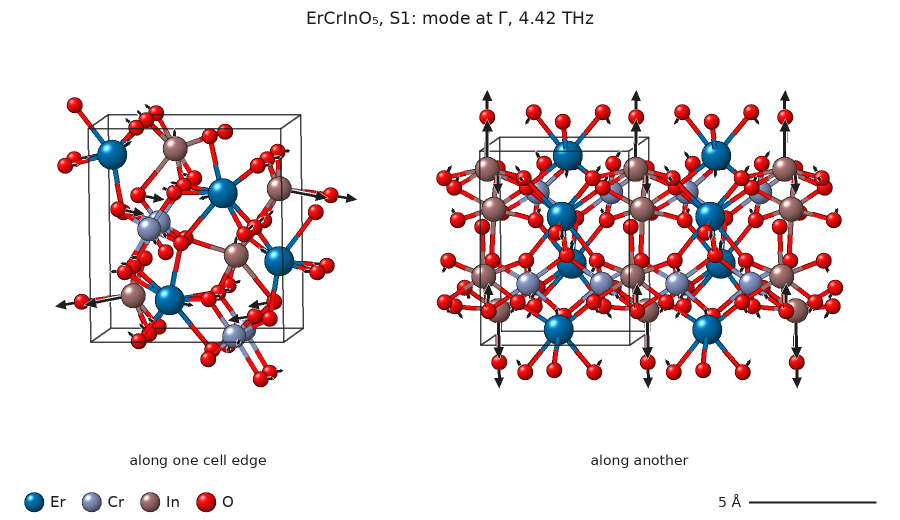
The mode at Γ in which In carries most of the motion, in S1: 4.42 THz (147 cm⁻¹). By kinetic energy it is 78% In and 14% Er. The arrows give the atoms' displacements, much enlarged and seen along two edges of the cell. Those under 15% of the largest are left out.

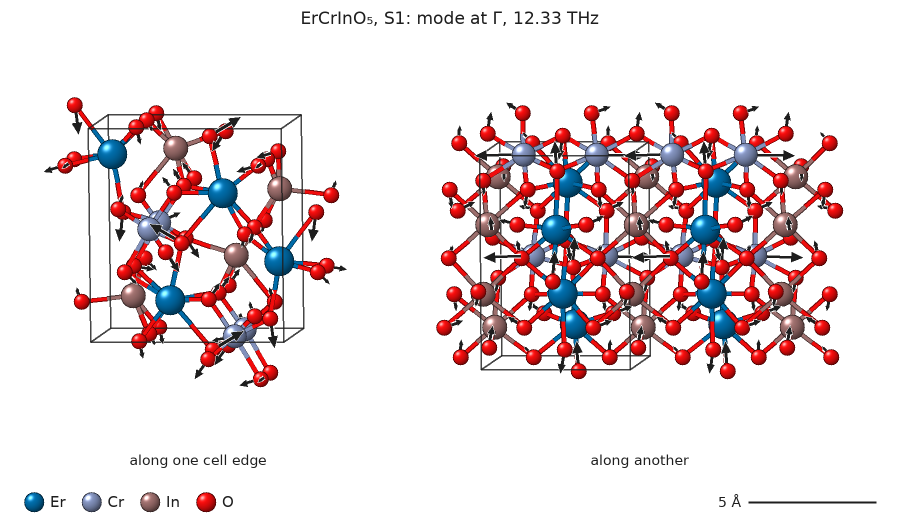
The mode at Γ in which Cr carries most of the motion, in S1: 12.33 THz (411 cm⁻¹). By kinetic energy it is 76% Cr and 22% O. The arrows give the atoms' displacements, much enlarged and seen along two edges of the cell. Those under 15% of the largest are left out.

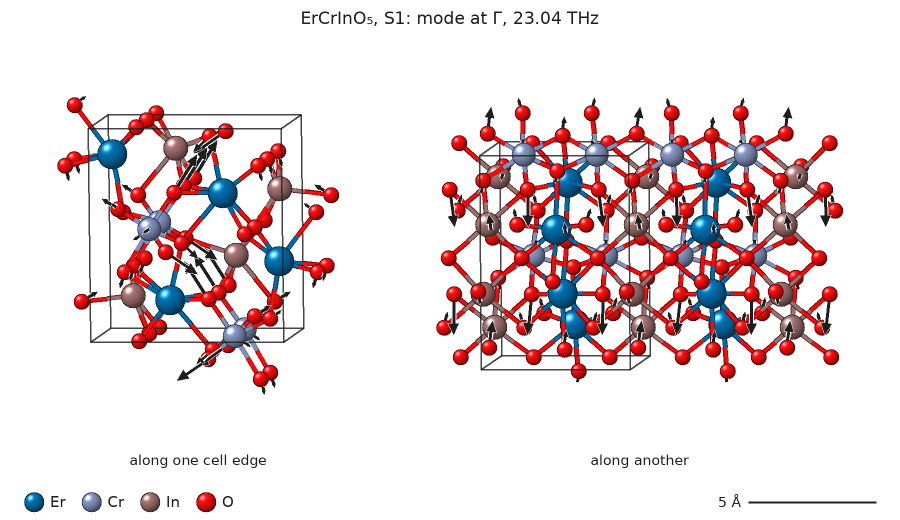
The highest mode at Γ, in S1: 23.04 THz (769 cm⁻¹). By kinetic energy it is 91% O. The arrows give the atoms' displacements, much enlarged and seen along two edges of the cell. Those under 15% of the largest are left out.

## S3, at +4.6 meV/atom

Harmonic phonons, in a supercell of 64 atoms: the mean frequency is 10.87 THz and the highest 23.50 THz.
At the few wave vectors tested for instability, no mode lies below 0.3i THz.
The zero-point energy is 67.5 meV/atom. The vibrational free energy is 39.5 meV/atom at 300 K and -169.0 at 900 K, with entropies of 2.36 and 5.29 k per atom.

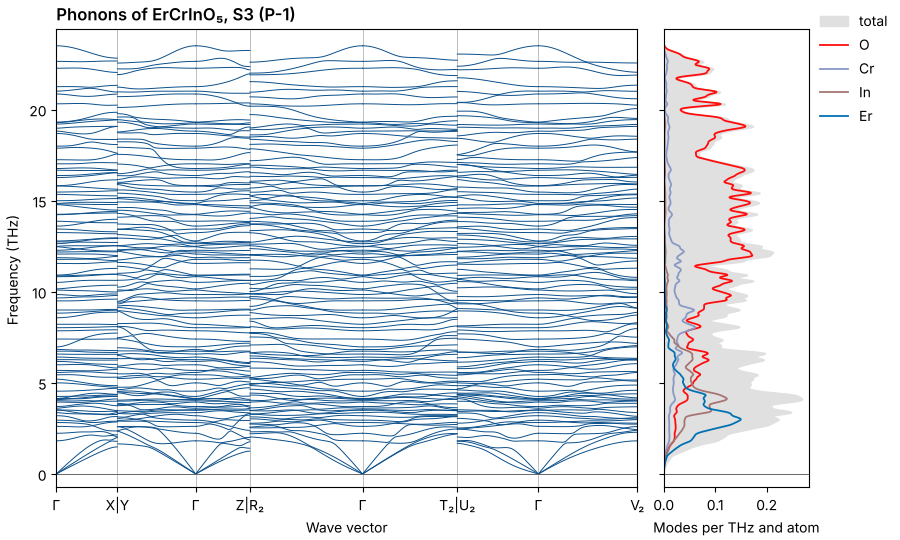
The phonon dispersion of S3, at +4.6 meV/atom, and its density of states by element, from finite displacements in a supercell of 512 atoms in the learned potential, with no splitting of longitudinal and transverse optical modes at Γ. No branch is imaginary. The top tenth of the frequency range, which ends near 23.5 THz, is 91% O by kinetic energy, and the lowest 15% of the modes are 53% Er and 27% In.

## S12, at +7.0 meV/atom

Harmonic phonons, in a supercell of 64 atoms: the mean frequency is 10.82 THz and the highest 22.97 THz.
Unstable at q = (0, 0, 0), 1.50i THz; q = (0, 0, 0.5), 0.93i THz; q = (0.5, 0, 0), 0.74i THz.
Following a mode lowered the energy by 2.4 meV/atom, so this is a saddle point.
On the mesh, 0.4% of the modes came out below 0.3i THz. Imaginary modes count as real in what follows.
The zero-point energy is 67.2 meV/atom. The vibrational free energy is 38.0 meV/atom at 300 K and -173.5 at 900 K, with entropies of 2.41 and 5.34 k per atom.

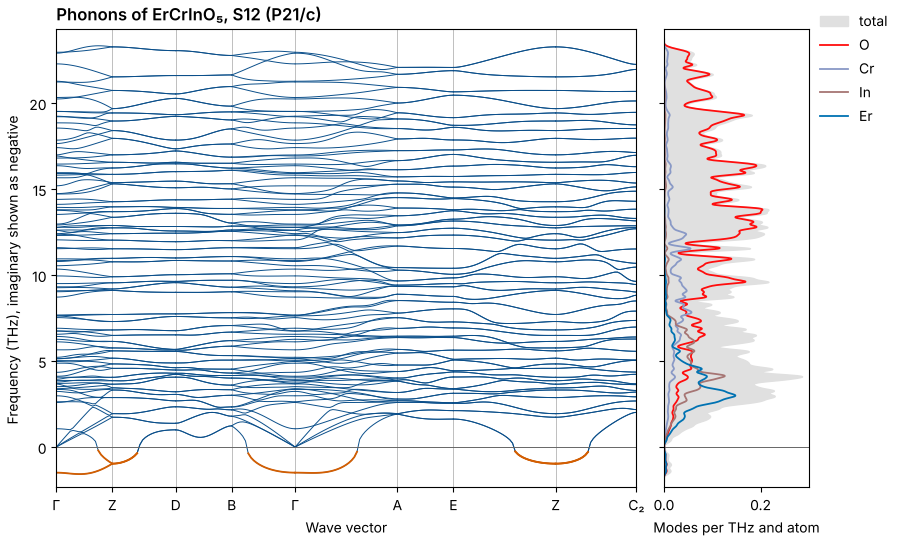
The phonon dispersion of S12, at +7.0 meV/atom, and its density of states by element, from finite displacements in a supercell of 512 atoms in the learned potential, with no splitting of longitudinal and transverse optical modes at Γ. Branches fall to 1.57i THz, and 0.5% of all modes lie below 0.3i THz, so it is dynamically unstable. The top tenth of the frequency range, which ends near 23.3 THz, is 90% O by kinetic energy.

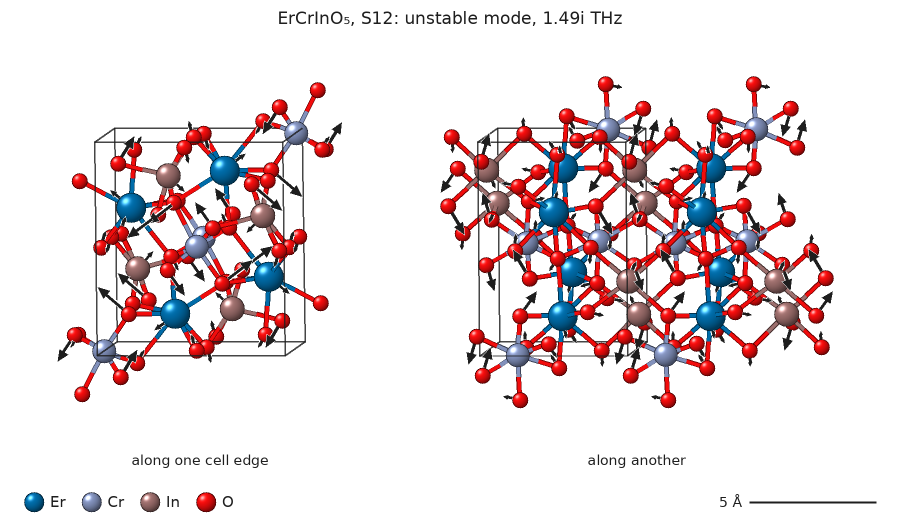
The softest mode of S12 among the wave vectors that the supercell holds, 1.49i THz at Γ, which is 45% O, 35% Er and 19% In by kinetic energy. Moved along it and relaxed, the structure fell by 2.4 meV/atom. The arrows give the atoms' displacements, much enlarged and seen along two edges of the cell. Those under 15% of the largest are left out.
